# Optical properties: NaFeCuO2, polymorph S1

The nominal charges in NaFeCuO2 are Na +1, Fe +2, Cu +1 and O -2.

It is one ordered structure, in space group P1.

### Set-up

The cell has 60 atoms, and these vectors in Å, which fix the axes x, y and z and all fractional coordinates: a₁ = (3.0059, 0.0000, 0.0000); a₂ = (-1.4875, 15.2873, 0.0000); a₃ = (-0.0007, -3.8173, 15.2272). The ground state is that of r²SCAN+rVV10 in VASP, at 600 eV on an 11×3×3 mesh, with 552 valence electrons. A Hubbard U − J of 2.7 eV on the d shell of Fe is added, as calculated in VASP for this composition, chosen within the range tried to match HSE06's moment, and the structure is kept as it was relaxed, without a U and with the relaxation's own spins. That relaxation ended with no gap. The spins are in the lowest collinear order that was found for a cell of 60 atoms, with opposed sublattices.

```
       N       E                     dE             d eps       ncg     rms          rms(c)
DAV:   1     0.170969277176E+05    0.17097E+05   -0.22491E+05 76648   0.374E+03
DAV:   2     0.499494428847E+04   -0.12102E+05   -0.11141E+05 79672   0.136E+03
DAV:   3     0.689064436053E+03   -0.43059E+04   -0.40895E+04114892   0.970E+02
DAV:   4    -0.376319793985E+03   -0.10654E+04   -0.95871E+03131400   0.598E+02
DAV:   5    -0.680578004800E+03   -0.30426E+03   -0.27459E+03133144   0.421E+02
DAV:   6    -0.780801587271E+03   -0.10022E+03   -0.96063E+02135816   0.240E+02    0.831E+01
DAV:   7    -0.552160023645E+03    0.22864E+03   -0.57281E+02131640   0.287E+02    0.437E+01
DAV:   8    -0.546853052979E+03    0.53070E+01   -0.19191E+02135936   0.147E+02    0.330E+01
DAV:   9    -0.548092616623E+03   -0.12396E+01   -0.69279E+01135336   0.748E+01    0.293E+01
DAV:  10    -0.548990164009E+03   -0.89755E+00   -0.23658E+01135008   0.425E+01    0.249E+01
DAV:  11    -0.549571540337E+03   -0.58138E+00   -0.81735E+00130488   0.280E+01    0.206E+01
DAV:  12    -0.549866710381E+03   -0.29517E+00   -0.40378E+00118656   0.251E+01    0.118E+01
DAV:  13    -0.550186768576E+03   -0.32006E+00   -0.26279E+00131032   0.148E+01    0.539E+00
DAV:  14    -0.550263303551E+03   -0.76535E-01   -0.85167E-01127392   0.113E+01    0.406E+00
DAV:  15    -0.550295185901E+03   -0.31882E-01   -0.27834E-01132704   0.652E+00    0.227E+00
DAV:  16    -0.550272308569E+03    0.22877E-01   -0.16798E-01129608   0.667E+00    0.141E+00
DAV:  17    -0.550275858044E+03   -0.35495E-02   -0.10240E-01126408   0.270E+00    0.120E+00
DAV:  18    -0.550275004650E+03    0.85339E-03   -0.30258E-02129512   0.251E+00    0.760E-01
DAV:  19    -0.550274515977E+03    0.48867E-03   -0.12120E-02130552   0.105E+00    0.520E-01
DAV:  20    -0.550274578607E+03   -0.62630E-04   -0.63903E-03128472   0.945E-01    0.342E-01
DAV:  21    -0.550275275006E+03   -0.69640E-03   -0.51416E-03132120   0.762E-01    0.247E-01
DAV:  22    -0.550275769047E+03   -0.49404E-03   -0.17206E-03123392   0.511E-01    0.210E-01
DAV:  23    -0.550276276965E+03   -0.50792E-03   -0.14386E-03124064   0.513E-01    0.138E-01
DAV:  24    -0.550276695196E+03   -0.41823E-03   -0.16810E-03127256   0.529E-01    0.931E-02
DAV:  25    -0.550276818435E+03   -0.12324E-03   -0.68968E-04117872   0.326E-01    0.839E-02
DAV:  26    -0.550276893835E+03   -0.75400E-04   -0.21300E-04 70872   0.206E-01    0.475E-02
DAV:  27    -0.550276953746E+03   -0.59911E-04   -0.16930E-04 96208   0.114E-01    0.359E-02
DAV:  28    -0.550276949021E+03    0.47250E-05   -0.44833E-05 55696   0.124E-01
   1 F= -.55027695E+03 E0= -.55025211E+03  d E =-.496820E-01  mag=    19.4615
```

Its density was then held while many empty bands were found on other meshes. ε₂ is the sum of the squared dipoles of all the vertical transitions at each energy, broadened by Gaussians of 0.2 eV, and ε₁ follows from it by the Kramers–Kronig relation. This treats electrons and holes as independent, so it has no excitons, no local fields and no transitions that need a phonon. These are the optical run's main settings.

```
ENCUT = 600
NBANDS = 488
ISMEAR = 0
SIGMA = 0.2
ISPIN = 2
LDAU = True
LDAUL = -1 -1 2 -1
LDAUU = 0.0 0.0 2.7 0.0
METAGGA = R2SCAN
LUSE_VDW = True
BPARAM = 11.95
CPARAM = 0.0093
ICHARG = 11
LOPTICS = True
OMEGAMAX = 120
NEDOS = 12001
CSHIFT = 0.01
```

### Convergence

Bands cross the Fermi level, so there is no gap, and the free electrons screen light with a plasma energy ωp, which their velocities at the Fermi level set. A run is complete up to its top band's lowest level, measured from the Fermi level, and VASP rounds the number of bands up to suit its processors.

On the 2×2×2 mesh VASP gives this tensor of ωp², in eV²:

```
 plasma frequency squared (from intraband transitions)
       0.000      -0.000      -0.000
      -0.000       0.000       0.000
      -0.000       0.000       0.000
```

On the 3×2×2 mesh VASP gives this tensor of ωp², in eV²:

```
 plasma frequency squared (from intraband transitions)
       6.325       0.001      -0.003
       0.001       0.001       0.000
      -0.003       0.000       0.001
```

On the 4×2×2 mesh VASP gives this tensor of ωp², in eV²:

```
 plasma frequency squared (from intraband transitions)
       5.577      -0.001       0.004
      -0.001       0.000       0.000
       0.004       0.000       0.000
```

| Mesh | Distinct points | Bands | Complete to (eV) | ωp² along x (eV²) | Along y | Along z |
| --- | --- | --- | --- | --- | --- | --- |
| 2×2×2 | 8 | 496 | 22.16 | 0.00 | 0.00 | 0.00 |
| 3×2×2 | 8 | 496 | 22.01 | 6.33 | 0.00 | 0.00 |
| 4×2×2 | 12 | 496 | 22.07 | 5.58 | 0.00 | 0.00 |

A metal's sums are rough, so the meshes are averaged. Symmetry cancels the velocity at every point of the 2×2×2 mesh, so its ωp² is left out of the mean, and it takes the others'. The free electrons add −ωp² / (ω (ω + iγ)) to the tensor, with an assumed damping γ of 0.1 eV. VASP's mean ωp² is 1.984 eV², whose root is 1.41 eV. That is rough, and its filling is smeared by 0.2 eV. The calculation of the carriers, which interpolates the bands to a far denser mesh, gave principal plasma energies of 0.038, 1.312 and 2.723 eV. Those are used from here on, along their own axes: 0.038 eV along (0.00, 0.97, 0.24), 1.312 eV along (0.00, -0.24, 0.97) and 2.723 eV along (1.00, 0.00, 0.00).

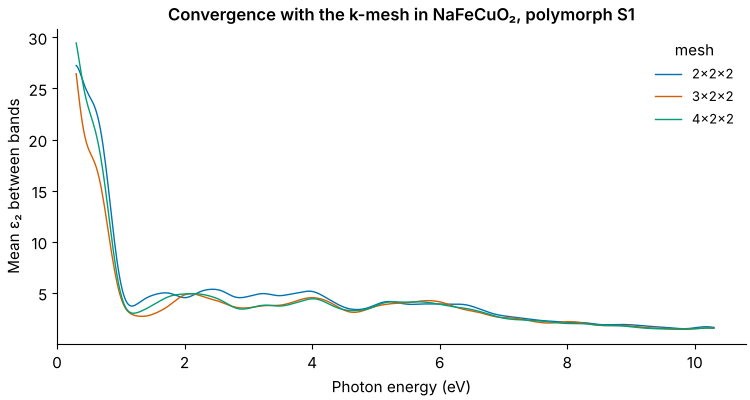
The mean ε₂ of transitions between bands on each k-mesh, as calculated, with no shift and no further smoothing.

### The spectrum

 These are rows of VASP's imaginary part, every 0.1 eV and then every 0.5, on the 4×2×2 mesh, which has only the transitions between bands.

```
  frequency dependent IMAGINARY DIELECTRIC FUNCTION (independent particle, no local field effects) density-density
     E(ev)      X         Y         Z
    0.100000   29.592696    2.387837   24.740431
    0.200000   45.531568    3.500531   38.597101
    0.300000   42.488850    3.552303   42.326690
    0.400000   31.643958    3.382791   42.038753
    0.500000   27.020847    3.194091   38.604735
    0.600000   28.636369    2.880646   31.093898
    0.700000   28.362311    2.602622   22.202140
    0.800000   22.285886    2.484618   14.741722
    0.900000   13.340363    2.421707    9.333885
    1.000000    6.418388    2.363348    5.961053
    1.100000    3.130080    2.428580    4.469544
    1.200000    2.069574    2.717003    4.244481
    1.300000    1.849383    3.193866    4.443120
    1.400000    2.027287    3.772811    4.563218
    1.500000    2.447431    4.381368    4.575145
    1.600000    2.856689    5.029609    4.599992
    1.700000    3.084168    5.784521    4.610165
    1.800000    3.174945    6.512996    4.494400
    1.900000    3.323644    6.915950    4.290601
    2.000000    3.749716    6.884952    4.052475
    2.100000    4.411107    6.602643    3.752034
    2.200000    4.892540    6.383226    3.449154
    2.300000    4.835306    6.391575    3.262783
    2.400000    4.365091    6.455388    3.233003
    2.500000    3.850962    6.263474    3.317458
    2.600000    3.449990    5.710919    3.397219
    2.700000    3.180746    4.961836    3.333080
    2.800000    3.160112    4.268366    3.139626
    2.900000    3.442886    3.822197    2.972563
    3.000000    3.845458    3.706691    2.904595
    3.100000    4.118881    3.885659    2.913131
    3.200000    4.131677    4.181735    2.986687
    3.300000    3.942628    4.355573    3.082394
    3.400000    3.791995    4.273236    3.149106
    3.500000    3.885294    4.023288    3.232523
    3.600000    4.177949    3.817328    3.395766
    3.700000    4.470881    3.783881    3.607038
    3.800000    4.661231    3.952605    3.801287
    3.900000    4.721049    4.324184    3.916973
    4.000000    4.575586    4.803279    3.887839
    4.100000    4.221763    5.106396    3.723169
    4.200000    3.805199    4.976756    3.540921
    4.300000    3.460057    4.489000    3.455536
    4.400000    3.214882    3.914554    3.481042
    4.500000    3.065935    3.442095    3.563858
    4.600000    3.031824    3.132092    3.655712
    4.700000    3.107490    2.968029    3.733836
    4.800000    3.230699    2.951254    3.828282
    4.900000    3.346997    3.094260    4.037555
    5.000000    3.473549    3.321026    4.407652
    5.100000    3.639940    3.509047    4.778597
    5.200000    3.801129    3.608818    4.913590
    5.300000    3.904969    3.663867    4.791988
    5.400000    3.979720    3.733006    4.579482
    5.500000    4.053432    3.841041    4.395449
    5.600000    4.096102    3.976890    4.276118
    5.700000    4.071768    4.077296    4.216182
    5.800000    3.985669    4.073979    4.174278
    5.900000    3.892293    3.980379    4.103761
    6.000000    3.810734    3.858412    3.983279
    6.100000    3.701533    3.740033    3.848431
    6.200000    3.573508    3.633334    3.763361
    6.300000    3.464995    3.544343    3.726009
    6.400000    3.362445    3.453750    3.667006
    6.500000    3.254434    3.331068    3.535299
    6.600000    3.160597    3.183155    3.329254
    6.700000    3.049360    3.022466    3.084598
    6.800000    2.856244    2.857180    2.860700
    6.900000    2.606347    2.714958    2.695411
    7.000000    2.397720    2.604916    2.584006
    7.100000    2.287202    2.508740    2.513045
    7.200000    2.265453    2.420497    2.469767
    7.300000    2.288814    2.349816    2.426063
    7.400000    2.319018    2.293324    2.357026
    7.500000    2.354398    2.231849    2.266342
    7.600000    2.396912    2.154733    2.170535
    7.700000    2.398136    2.077405    2.075735
    7.800000    2.305781    2.036371    1.986702
    7.900000    2.150560    2.066226    1.911333
    8.000000    2.014774    2.158632    1.852134
    8.100000    1.946832    2.246731    1.812913
    8.200000    1.921938    2.270551    1.796265
    8.300000    1.871726    2.230063    1.786301
    8.400000    1.771810    2.161703    1.765045
    8.500000    1.669564    2.110068    1.743580
    8.600000    1.614232    2.093760    1.743382
    8.700000    1.607794    2.074331    1.760254
    8.800000    1.623495    2.003160    1.761710
    8.900000    1.635577    1.888465    1.717873
    9.000000    1.625322    1.774443    1.640766
    9.100000    1.585025    1.685020    1.574384
    9.200000    1.524188    1.616305    1.544531
    9.300000    1.460585    1.564228    1.540934
    9.400000    1.409162    1.532858    1.540911
    9.500000    1.374644    1.519725    1.532646
    9.600000    1.347855    1.516456    1.517991
    9.700000    1.321080    1.515826    1.505631
    9.800000    1.307402    1.515633    1.502370
    9.900000    1.323856    1.527139    1.515249
   10.000000    1.361733    1.560226    1.558523
   10.100000    1.398690    1.591584    1.630602
   10.200000    1.426868    1.583985    1.683581
   10.300000    1.448330    1.533280    1.663964
   10.500000    1.440562    1.426054    1.520641
   11.000000    1.424162    1.336005    1.481952
   11.500000    1.477547    1.479689    1.515557
   12.000000    1.360888    1.367645    1.512836
   12.500000    1.422252    1.374271    1.438747
   13.000000    1.535684    1.673911    1.558893
   13.500000    1.537601    1.712808    1.686764
   14.000000    1.517787    1.619215    1.571011
   14.500000    1.495895    1.620345    1.463385
   15.000000    1.558129    1.676850    1.601926
   15.500000    1.825268    1.649124    1.765464
   16.000000    1.917227    1.568492    1.759408
   16.500000    1.787867    1.585627    1.833014
   17.000000    1.705481    1.502232    1.883345
   17.500000    1.528443    1.618166    1.580403
   18.000000    1.457942    1.602002    1.373457
   18.500000    1.367298    1.266822    1.201075
   19.000000    1.241919    1.146722    1.213555
   19.500000    1.116464    1.089430    1.075457
   20.000000    0.981907    1.065148    1.026151
   20.500000    0.996202    1.065081    1.009192
   21.000000    0.933101    1.001988    0.950120
   21.500000    0.828469    0.879762    0.861893
   22.000000    0.726979    0.803012    0.735342
```

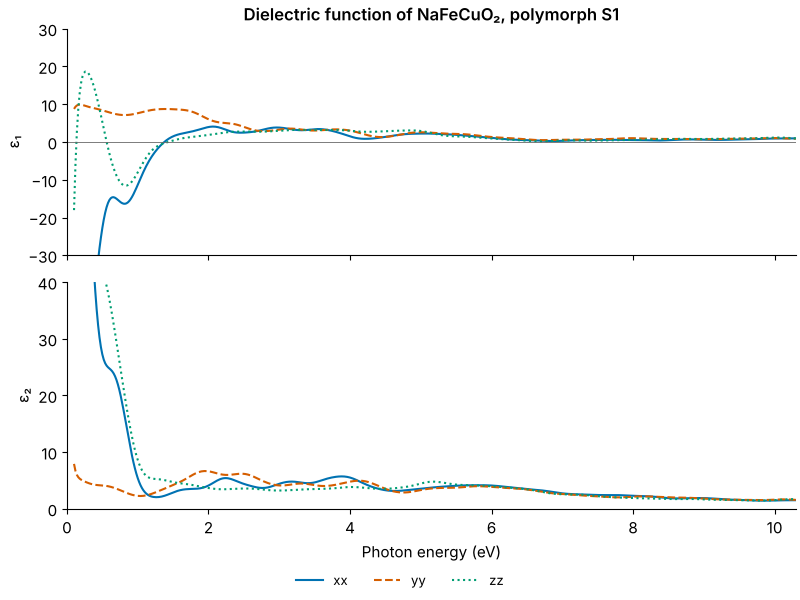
The real (top) and imaginary (bottom) diagonal parts of the dielectric tensor from independent transitions in r²SCAN+rVV10+U, with the free electrons' term. It is drawn from 0.1 eV, with the scales cut.

The table gives the tensor that results, in the axes above, each value as a mean over 0.02 eV. The complex index is n + ik = √ε, the absorption coefficient is α = 4πk/λ, and the reflectance face on is |(√ε − 1)/(√ε + 1)|². In the table n, k and α are those of the mean of the tensor's diagonal, and R is the mean over its three principal polarisations.

| Energy (eV) | ε₁ xx | ε₁ yy | ε₁ zz | ε₂ xx | ε₂ yy | ε₂ zz | n | k | α (1/µm) | R (%) |
| --- | --- | --- | --- | --- | --- | --- | --- | --- | --- | --- |
| 0.2 | -112.33 | 9.86 | 15.66 | 118.38 | 5.13 | 51.28 | 4.249 | 6.855 | 13.90 | 62.0 |
| 0.3 | -60.28 | 9.33 | 18.27 | 63.99 | 4.55 | 45.05 | 3.775 | 5.014 | 15.25 | 58.8 |
| 0.4 | -38.14 | 8.87 | 13.43 | 38.45 | 4.22 | 43.82 | 3.466 | 4.159 | 16.86 | 57.2 |
| 0.5 | -22.78 | 8.39 | 5.29 | 27.24 | 4.10 | 41.95 | 3.285 | 3.718 | 18.84 | 55.3 |
| 0.6 | -15.37 | 7.82 | -3.06 | 24.75 | 3.92 | 36.92 | 3.050 | 3.584 | 21.79 | 53.5 |
| 0.7 | -15.03 | 7.34 | -8.90 | 22.73 | 3.53 | 29.41 | 2.630 | 3.528 | 25.03 | 53.4 |
| 0.8 | -16.34 | 7.13 | -11.44 | 17.40 | 3.01 | 21.23 | 2.075 | 3.345 | 27.12 | 54.3 |
| 0.9 | -15.14 | 7.24 | -10.87 | 10.56 | 2.54 | 13.86 | 1.532 | 2.933 | 26.76 | 55.5 |
| 1.0 | -11.36 | 7.60 | -8.07 | 5.42 | 2.27 | 8.64 | 1.178 | 2.309 | 23.40 | 55.8 |
| 1.1 | -7.15 | 8.08 | -4.73 | 2.93 | 2.31 | 6.06 | 1.164 | 1.619 | 18.05 | 52.8 |
| 1.2 | -3.82 | 8.47 | -2.25 | 2.14 | 2.64 | 5.33 | 1.460 | 1.154 | 14.03 | 45.4 |
| 1.3 | -1.39 | 8.68 | -0.90 | 2.07 | 3.13 | 5.20 | 1.760 | 0.984 | 12.97 | 34.2 |
| 1.4 | 0.36 | 8.72 | -0.17 | 2.37 | 3.66 | 4.99 | 1.962 | 0.937 | 13.29 | 25.6 |
| 1.5 | 1.49 | 8.67 | 0.38 | 2.87 | 4.18 | 4.70 | 2.095 | 0.935 | 14.21 | 23.9 |
| 1.6 | 2.11 | 8.57 | 0.86 | 3.27 | 4.74 | 4.48 | 2.181 | 0.955 | 15.48 | 23.6 |
| 1.7 | 2.51 | 8.34 | 1.18 | 3.46 | 5.42 | 4.33 | 2.232 | 0.986 | 16.99 | 23.5 |
| 1.8 | 2.93 | 7.80 | 1.38 | 3.51 | 6.13 | 4.12 | 2.253 | 1.018 | 18.58 | 23.3 |
| 1.9 | 3.46 | 6.93 | 1.61 | 3.65 | 6.59 | 3.87 | 2.256 | 1.042 | 20.07 | 23.0 |
| 2.0 | 3.95 | 6.02 | 1.87 | 4.09 | 6.61 | 3.65 | 2.253 | 1.062 | 21.53 | 23.0 |
| 2.1 | 4.03 | 5.37 | 2.15 | 4.81 | 6.31 | 3.49 | 2.243 | 1.086 | 23.12 | 23.1 |
| 2.2 | 3.55 | 5.08 | 2.43 | 5.35 | 6.02 | 3.43 | 2.219 | 1.112 | 24.79 | 23.2 |
| 2.3 | 2.87 | 4.92 | 2.64 | 5.31 | 5.98 | 3.47 | 2.180 | 1.129 | 26.32 | 23.3 |
| 2.4 | 2.49 | 4.58 | 2.74 | 4.85 | 6.13 | 3.53 | 2.135 | 1.134 | 27.58 | 23.0 |
| 2.5 | 2.47 | 3.98 | 2.76 | 4.38 | 6.16 | 3.57 | 2.084 | 1.128 | 28.59 | 22.4 |
| 2.6 | 2.62 | 3.35 | 2.74 | 4.01 | 5.86 | 3.55 | 2.029 | 1.102 | 29.05 | 21.6 |
| 2.7 | 2.93 | 2.95 | 2.71 | 3.73 | 5.30 | 3.47 | 1.990 | 1.047 | 28.65 | 20.5 |
| 2.8 | 3.39 | 2.87 | 2.75 | 3.68 | 4.72 | 3.34 | 1.992 | 0.983 | 27.89 | 19.7 |
| 2.9 | 3.75 | 3.02 | 2.86 | 3.97 | 4.31 | 3.24 | 2.027 | 0.947 | 27.84 | 19.4 |
| 3.0 | 3.81 | 3.28 | 2.99 | 4.40 | 4.11 | 3.21 | 2.063 | 0.947 | 28.79 | 19.6 |
| 3.1 | 3.59 | 3.49 | 3.11 | 4.72 | 4.15 | 3.24 | 2.082 | 0.969 | 30.44 | 20.1 |
| 3.2 | 3.28 | 3.52 | 3.18 | 4.78 | 4.33 | 3.32 | 2.079 | 0.997 | 32.34 | 20.5 |
| 3.3 | 3.11 | 3.33 | 3.19 | 4.63 | 4.45 | 3.40 | 2.057 | 1.011 | 33.83 | 20.6 |
| 3.4 | 3.19 | 3.10 | 3.17 | 4.51 | 4.36 | 3.44 | 2.041 | 1.006 | 34.65 | 20.4 |
| 3.5 | 3.38 | 3.02 | 3.17 | 4.64 | 4.16 | 3.46 | 2.046 | 0.999 | 35.44 | 20.3 |
| 3.6 | 3.39 | 3.11 | 3.17 | 5.01 | 4.02 | 3.50 | 2.062 | 1.014 | 36.98 | 20.6 |
| 3.7 | 3.12 | 3.26 | 3.17 | 5.39 | 4.05 | 3.55 | 2.069 | 1.047 | 39.25 | 21.2 |
| 3.8 | 2.67 | 3.33 | 3.17 | 5.63 | 4.24 | 3.63 | 2.061 | 1.091 | 42.03 | 21.9 |
| 3.9 | 2.10 | 3.26 | 3.11 | 5.70 | 4.51 | 3.75 | 2.033 | 1.144 | 45.22 | 22.7 |
| 4.0 | 1.48 | 3.01 | 2.97 | 5.50 | 4.78 | 3.83 | 1.976 | 1.190 | 48.26 | 23.4 |
| 4.1 | 1.01 | 2.58 | 2.80 | 5.02 | 4.94 | 3.80 | 1.896 | 1.210 | 50.29 | 23.4 |
| 4.2 | 0.83 | 2.04 | 2.70 | 4.43 | 4.88 | 3.70 | 1.813 | 1.195 | 50.89 | 22.9 |
| 4.3 | 0.89 | 1.57 | 2.70 | 3.91 | 4.55 | 3.59 | 1.745 | 1.151 | 50.16 | 21.7 |
| 4.4 | 1.08 | 1.32 | 2.75 | 3.53 | 4.03 | 3.52 | 1.702 | 1.086 | 48.41 | 20.3 |
| 4.5 | 1.34 | 1.33 | 2.84 | 3.26 | 3.51 | 3.52 | 1.693 | 1.013 | 46.20 | 18.7 |
| 4.6 | 1.64 | 1.56 | 2.94 | 3.14 | 3.11 | 3.59 | 1.719 | 0.953 | 44.45 | 17.5 |
| 4.7 | 1.92 | 1.89 | 3.00 | 3.16 | 2.90 | 3.71 | 1.766 | 0.922 | 43.90 | 17.0 |
| 4.8 | 2.10 | 2.24 | 3.04 | 3.27 | 2.89 | 3.87 | 1.818 | 0.920 | 44.75 | 17.2 |
| 4.9 | 2.18 | 2.49 | 3.04 | 3.40 | 3.05 | 4.12 | 1.862 | 0.947 | 47.01 | 18.0 |
| 5.0 | 2.22 | 2.57 | 2.91 | 3.53 | 3.30 | 4.44 | 1.887 | 0.995 | 50.44 | 19.0 |
| 5.1 | 2.23 | 2.51 | 2.58 | 3.66 | 3.50 | 4.71 | 1.883 | 1.051 | 54.33 | 19.9 |
| 5.2 | 2.18 | 2.39 | 2.14 | 3.79 | 3.62 | 4.77 | 1.854 | 1.095 | 57.73 | 20.6 |
| 5.3 | 2.10 | 2.27 | 1.77 | 3.89 | 3.67 | 4.63 | 1.816 | 1.119 | 60.11 | 20.9 |
| 5.4 | 2.01 | 2.18 | 1.57 | 3.97 | 3.69 | 4.42 | 1.786 | 1.128 | 61.74 | 21.0 |
| 5.5 | 1.89 | 2.13 | 1.48 | 4.06 | 3.72 | 4.26 | 1.767 | 1.135 | 63.29 | 21.0 |
| 5.6 | 1.74 | 2.07 | 1.43 | 4.11 | 3.81 | 4.19 | 1.753 | 1.152 | 65.37 | 21.3 |
| 5.7 | 1.58 | 1.93 | 1.33 | 4.14 | 3.92 | 4.17 | 1.732 | 1.178 | 68.03 | 21.8 |
| 5.8 | 1.43 | 1.71 | 1.19 | 4.15 | 3.98 | 4.12 | 1.699 | 1.202 | 70.64 | 22.2 |
| 5.9 | 1.25 | 1.49 | 1.05 | 4.14 | 3.94 | 4.05 | 1.659 | 1.219 | 72.90 | 22.5 |
| 6.0 | 1.06 | 1.31 | 0.92 | 4.10 | 3.86 | 3.97 | 1.616 | 1.231 | 74.83 | 22.7 |
| 6.1 | 0.88 | 1.17 | 0.79 | 4.00 | 3.75 | 3.87 | 1.570 | 1.233 | 76.23 | 22.7 |
| 6.2 | 0.74 | 1.07 | 0.69 | 3.87 | 3.66 | 3.75 | 1.530 | 1.229 | 77.20 | 22.7 |
| 6.3 | 0.63 | 0.96 | 0.60 | 3.74 | 3.59 | 3.66 | 1.495 | 1.226 | 78.28 | 22.6 |
| 6.4 | 0.54 | 0.82 | 0.48 | 3.60 | 3.52 | 3.58 | 1.455 | 1.226 | 79.51 | 22.7 |
| 6.5 | 0.48 | 0.67 | 0.34 | 3.46 | 3.40 | 3.45 | 1.408 | 1.220 | 80.39 | 22.7 |
| 6.6 | 0.42 | 0.55 | 0.21 | 3.36 | 3.22 | 3.25 | 1.359 | 1.205 | 80.62 | 22.6 |
| 6.7 | 0.35 | 0.49 | 0.16 | 3.25 | 3.01 | 3.01 | 1.310 | 1.178 | 80.01 | 22.1 |
| 6.8 | 0.26 | 0.50 | 0.20 | 3.09 | 2.82 | 2.77 | 1.271 | 1.138 | 78.42 | 21.2 |
| 6.9 | 0.25 | 0.55 | 0.30 | 2.89 | 2.68 | 2.62 | 1.250 | 1.093 | 76.41 | 20.1 |
| 7.0 | 0.30 | 0.59 | 0.40 | 2.72 | 2.60 | 2.56 | 1.243 | 1.056 | 74.93 | 19.1 |
| 7.1 | 0.39 | 0.59 | 0.44 | 2.61 | 2.53 | 2.54 | 1.239 | 1.031 | 74.23 | 18.5 |
| 7.2 | 0.45 | 0.59 | 0.43 | 2.55 | 2.42 | 2.52 | 1.232 | 1.013 | 73.95 | 18.0 |
| 7.3 | 0.50 | 0.62 | 0.37 | 2.51 | 2.32 | 2.45 | 1.220 | 0.995 | 73.66 | 17.6 |
| 7.4 | 0.52 | 0.66 | 0.34 | 2.47 | 2.25 | 2.34 | 1.207 | 0.974 | 73.04 | 17.1 |
| 7.5 | 0.55 | 0.69 | 0.36 | 2.42 | 2.18 | 2.22 | 1.198 | 0.949 | 72.13 | 16.4 |
| 7.6 | 0.58 | 0.73 | 0.41 | 2.41 | 2.10 | 2.12 | 1.195 | 0.924 | 71.19 | 15.8 |
| 7.7 | 0.59 | 0.81 | 0.45 | 2.41 | 2.03 | 2.04 | 1.196 | 0.903 | 70.51 | 15.2 |
| 7.8 | 0.54 | 0.91 | 0.50 | 2.40 | 2.01 | 1.98 | 1.199 | 0.888 | 70.17 | 14.8 |
| 7.9 | 0.50 | 0.99 | 0.55 | 2.35 | 2.05 | 1.93 | 1.203 | 0.877 | 70.18 | 14.5 |
| 8.0 | 0.50 | 1.00 | 0.58 | 2.28 | 2.13 | 1.89 | 1.206 | 0.872 | 70.67 | 14.4 |
| 8.1 | 0.49 | 0.95 | 0.62 | 2.25 | 2.18 | 1.85 | 1.201 | 0.871 | 71.51 | 14.4 |
| 8.2 | 0.45 | 0.87 | 0.65 | 2.21 | 2.17 | 1.82 | 1.189 | 0.869 | 72.26 | 14.3 |
| 8.3 | 0.40 | 0.82 | 0.67 | 2.12 | 2.12 | 1.79 | 1.169 | 0.860 | 72.33 | 14.2 |
| 8.4 | 0.40 | 0.79 | 0.70 | 1.98 | 2.06 | 1.74 | 1.153 | 0.837 | 71.27 | 13.7 |
| 8.5 | 0.47 | 0.79 | 0.75 | 1.87 | 2.00 | 1.71 | 1.150 | 0.809 | 69.66 | 12.9 |
| 8.6 | 0.57 | 0.80 | 0.80 | 1.82 | 1.98 | 1.70 | 1.161 | 0.790 | 68.86 | 12.3 |
| 8.7 | 0.64 | 0.79 | 0.82 | 1.83 | 1.96 | 1.72 | 1.170 | 0.786 | 69.34 | 12.2 |
| 8.8 | 0.67 | 0.75 | 0.80 | 1.86 | 1.93 | 1.73 | 1.167 | 0.788 | 70.30 | 12.2 |
| 8.9 | 0.66 | 0.72 | 0.78 | 1.88 | 1.87 | 1.70 | 1.156 | 0.786 | 70.87 | 12.2 |
| 9.0 | 0.61 | 0.72 | 0.78 | 1.88 | 1.79 | 1.65 | 1.142 | 0.776 | 70.76 | 12.0 |
| 9.1 | 0.56 | 0.73 | 0.81 | 1.83 | 1.72 | 1.60 | 1.130 | 0.759 | 70.04 | 11.6 |
| 9.2 | 0.54 | 0.77 | 0.84 | 1.74 | 1.66 | 1.57 | 1.123 | 0.738 | 68.86 | 11.2 |
| 9.3 | 0.57 | 0.81 | 0.87 | 1.66 | 1.62 | 1.55 | 1.122 | 0.717 | 67.55 | 10.6 |
| 9.4 | 0.61 | 0.85 | 0.89 | 1.59 | 1.59 | 1.54 | 1.127 | 0.699 | 66.55 | 10.1 |
| 9.5 | 0.65 | 0.87 | 0.91 | 1.56 | 1.58 | 1.52 | 1.132 | 0.685 | 65.94 | 9.8 |
| 9.6 | 0.68 | 0.90 | 0.93 | 1.52 | 1.56 | 1.49 | 1.134 | 0.670 | 65.23 | 9.4 |
| 9.7 | 0.73 | 0.93 | 0.96 | 1.46 | 1.54 | 1.46 | 1.140 | 0.652 | 64.11 | 8.9 |
| 9.8 | 0.80 | 0.98 | 1.02 | 1.43 | 1.53 | 1.44 | 1.155 | 0.634 | 62.99 | 8.5 |
| 9.9 | 0.87 | 1.02 | 1.09 | 1.43 | 1.55 | 1.45 | 1.179 | 0.627 | 62.89 | 8.3 |
| 10.0 | 0.92 | 1.03 | 1.15 | 1.46 | 1.60 | 1.51 | 1.200 | 0.636 | 64.47 | 8.5 |
| 10.1 | 0.94 | 0.99 | 1.15 | 1.49 | 1.65 | 1.62 | 1.207 | 0.657 | 67.21 | 9.0 |
| 10.2 | 0.94 | 0.91 | 1.06 | 1.50 | 1.63 | 1.69 | 1.194 | 0.673 | 69.62 | 9.3 |
| 10.5 | 0.95 | 0.92 | 0.94 | 1.48 | 1.42 | 1.45 | 1.153 | 0.629 | 66.95 | 8.3 |
| 11.0 | 1.07 | 1.13 | 1.16 | 1.51 | 1.33 | 1.47 | 1.213 | 0.593 | 66.16 | 7.6 |
| 11.5 | 1.02 | 1.07 | 1.09 | 1.56 | 1.52 | 1.55 | 1.212 | 0.637 | 74.19 | 8.5 |
| 12.0 | 1.08 | 1.12 | 1.02 | 1.43 | 1.38 | 1.53 | 1.199 | 0.603 | 73.31 | 7.8 |
| 12.5 | 1.17 | 1.27 | 1.15 | 1.57 | 1.37 | 1.46 | 1.243 | 0.590 | 74.77 | 7.6 |
| 13.0 | 1.10 | 1.33 | 1.11 | 1.72 | 1.71 | 1.55 | 1.269 | 0.655 | 86.33 | 9.0 |
| 13.5 | 0.92 | 0.97 | 1.04 | 1.67 | 1.70 | 1.72 | 1.211 | 0.701 | 95.91 | 10.0 |
| 14.0 | 0.87 | 0.93 | 0.87 | 1.67 | 1.56 | 1.52 | 1.164 | 0.681 | 96.57 | 9.5 |
| 14.5 | 0.85 | 0.96 | 0.93 | 1.56 | 1.52 | 1.43 | 1.156 | 0.650 | 95.60 | 8.8 |
| 15.0 | 1.01 | 0.98 | 1.09 | 1.60 | 1.67 | 1.59 | 1.213 | 0.668 | 101.63 | 9.2 |
| 15.5 | 0.91 | 0.72 | 0.96 | 1.83 | 1.61 | 1.71 | 1.180 | 0.727 | 114.25 | 10.7 |
| 16.0 | 0.67 | 0.75 | 0.80 | 1.91 | 1.55 | 1.73 | 1.144 | 0.756 | 122.59 | 11.4 |
| 16.5 | 0.40 | 0.65 | 0.71 | 1.81 | 1.58 | 1.81 | 1.098 | 0.789 | 131.90 | 12.6 |
| 17.0 | 0.27 | 0.65 | 0.40 | 1.74 | 1.51 | 1.91 | 1.052 | 0.817 | 140.79 | 13.8 |
| 17.5 | 0.16 | 0.56 | 0.18 | 1.48 | 1.64 | 1.61 | 0.977 | 0.807 | 143.07 | 14.5 |
| 18.0 | 0.19 | 0.21 | 0.07 | 1.39 | 1.61 | 1.39 | 0.903 | 0.810 | 147.86 | 15.6 |
| 18.5 | 0.10 | 0.11 | 0.17 | 1.33 | 1.25 | 1.20 | 0.835 | 0.755 | 141.64 | 15.2 |
| 19.0 | 0.08 | 0.24 | 0.19 | 1.19 | 1.12 | 1.18 | 0.821 | 0.709 | 136.48 | 14.0 |
| 19.5 | 0.06 | 0.27 | 0.19 | 1.06 | 1.08 | 1.07 | 0.794 | 0.674 | 133.26 | 13.6 |
| 20.0 | 0.15 | 0.29 | 0.19 | 0.95 | 1.07 | 1.05 | 0.792 | 0.647 | 131.12 | 12.8 |
| 20.5 | 0.18 | 0.25 | 0.19 | 1.00 | 1.07 | 1.04 | 0.795 | 0.653 | 135.59 | 12.9 |
| 21.0 | 0.04 | 0.15 | 0.08 | 0.94 | 1.03 | 0.97 | 0.734 | 0.669 | 142.39 | 15.1 |
| 21.5 | 0.02 | 0.10 | 0.03 | 0.84 | 0.91 | 0.88 | 0.682 | 0.643 | 140.01 | 15.9 |
| 22.0 | 0.05 | 0.09 | 0.05 | 0.73 | 0.81 | 0.75 | 0.643 | 0.592 | 131.96 | 15.7 |

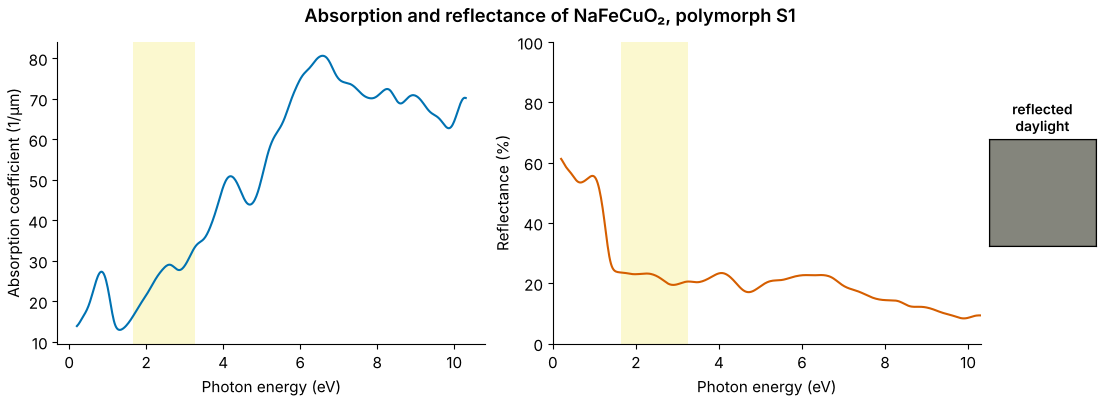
The absorption coefficient of the mean permittivity (left), and the reflectance face on as a mean over polarisations, smoothed by 0.05 eV (middle). Yellow marks the visible range. The square is the colour of reflected daylight.

Reflected daylight has the CIELAB coordinates L* 55, a* -2, b* 5, which is grey.

These are the most prominent peaks of the mean ε₂ between bands below 10 eV, after smoothing by 0.1 eV.

| Energy (eV) | ε₂ |
| --- | --- |
| 2.24 | 4.88 |
| 5.74 | 4.07 |

### Energy loss and films

A fast electron loses energy in proportion to −Im(1/ε), which peaks at a plasmon, where ε₁ passes through zero. A peak at which ε₁ stays far from zero comes from transitions between bands, and the main plasmon can lie above the range shown. Local fields, which are left out, move such peaks. The curve is highest near the end of its range, and isn't reliable there, since local fields can damp such a rise strongly and the calculated bands are running out.

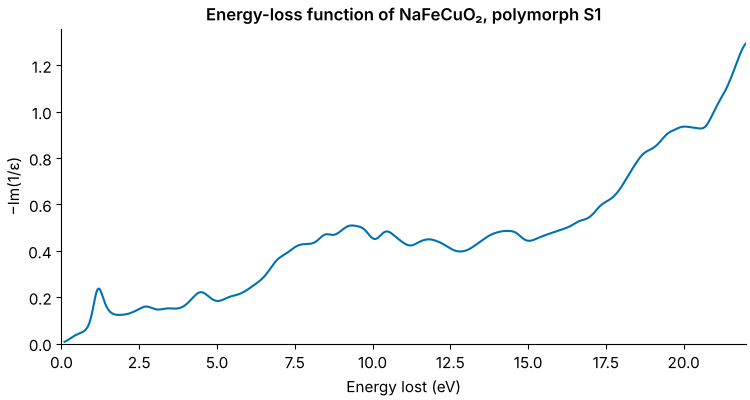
The loss function of the mean permittivity, as fast electrons would see it at small angles, smoothed by 0.1 eV.

A free-standing film of thickness d passes the share |(1 − r²) e^(iδ) / (1 − r² e^(2iδ))|² of the light, with r = (√ε − 1)/(√ε + 1) and δ = 2π √ε d/λ. The table gives it in %, for the mean permittivity.

| Wavelength (nm) | 5 nm | 20 nm | 50 nm |
| --- | --- | --- | --- |
| 193 | 60.1 | 19.1 | 1.9 |
| 248 | 65.0 | 26.8 | 6.9 |
| 355 | 71.4 | 33.7 | 13.2 |
| 405 | 74.6 | 37.8 | 16.6 |
| 486 | 75.6 | 39.2 | 16.8 |
| 589 | 78.0 | 42.6 | 19.8 |
| 656 | 80.5 | 46.6 | 22.8 |
| 1064 | 90.6 | 69.0 | 43.1 |
| 1550 | 76.5 | 38.9 | 14.1 |
| 2500 | 75.0 | 38.0 | 15.0 |

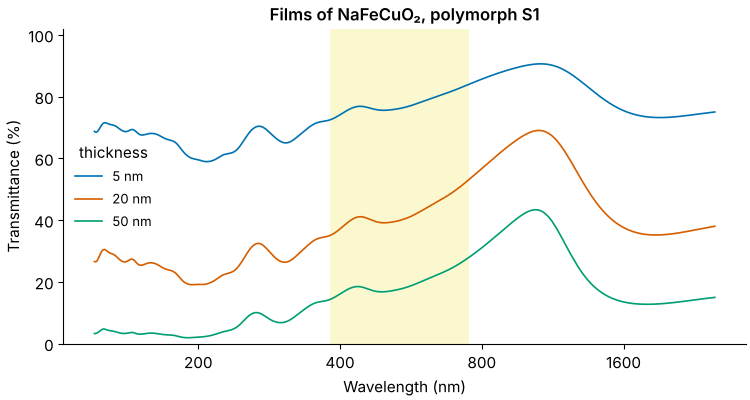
The transmittance of free-standing films of fine grains. Yellow marks the visible range.

### Error bars

Each value was found again on each mesh alone. Its error bar is their standard deviation. The meshes are close to each other, and all have the same count along a₂ and a₃, so that covers only part of the sampling's error, and not the smearing, the functional or the assumed damping. Every mesh has the carriers' plasma energies, whose own error is left out.

|  | Value | 2×2×2 | 3×2×2 | 4×2×2 | ± |
| --- | --- | --- | --- | --- | --- |
| Plasma edge along x, where ε₁ first rises through zero (eV) | 1.38 | 1.32 | 1.29 | 1.52 | 0.12 |
| Plasma edge along z, where ε₁ first rises through zero (eV) | 0.13 | 0.13 | 0.14 | 0.13 | 0.01 |
| Reflectance at 193 nm (%) | 22.7 | 24.0 | 21.9 | 22.3 | 1.1 |
| Reflectance at 450 nm (%) | 20.0 | 22.5 | 18.7 | 18.6 | 2.3 |
| Reflectance at 589 nm (%) | 23.1 | 22.3 | 23.2 | 23.4 | 0.6 |
| Reflectance at 1550 nm (%) | 54.3 | 54.1 | 57.8 | 54.9 | 2.0 |

### Limits

n, k, α, the loss function and the films use the plain mean of ε, which is rough wherever ε₁ has unlike signs along the axes.
